# The vibrations of Ba5Eu2Se4O16

The nominal charges in Ba5Eu2Se4O16 are Ba +2, Eu +3, Se +4 and O -2. These are the harmonic vibrations of its low states, in a learned interatomic potential.

## S1, at 0.0 meV/atom

Harmonic phonons, in a supercell of 54 atoms: the mean frequency is 8.79 THz and the highest 25.46 THz.
This small supercell only interpolates most wave vectors, so imaginary modes in it are weak evidence of instability. They came out at q = (0.5, 0.5, 0), 1.35i THz (its cell is too large to follow); q = (0.5, 0.5, 0.5), 1.31i THz (its cell is too large to follow); q = (0.5, 0, 0.5), 1.02i THz (its cell is too large to follow); q = (0.5, 0, 0), 0.81i THz (its cell is too large to follow).
On the mesh, 1.2% of the modes came out below 0.3i THz. Imaginary modes count as real in what follows.
The zero-point energy is 54.6 meV/atom. The vibrational free energy is 8.6 meV/atom at 300 K and -256.1 at 900 K, with entropies of 3.39 and 6.39 k per atom.

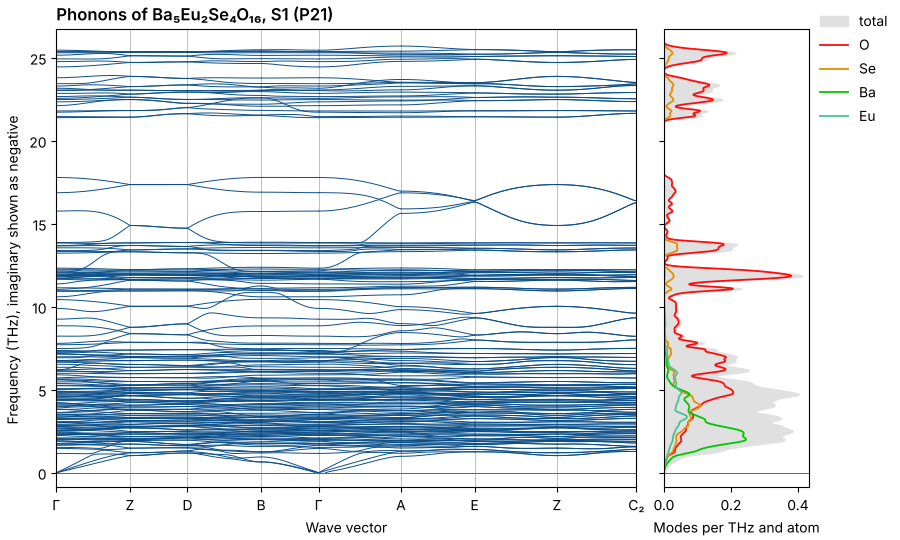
The phonon dispersion of S1, the lowest state, and its density of states by element, from finite displacements in a supercell of 432 atoms in the learned potential, with no splitting of longitudinal and transverse optical modes at Γ. No branch is imaginary by more than 0.1i THz. The search's smaller supercell had given 1.35i THz at q = (0.5, 0.5, 0), which this one doesn't bear out. The top tenth of the frequency range, which ends near 25.7 THz, is 86% O by kinetic energy, and the lowest 15% of the modes are 63% Ba and 16% O.

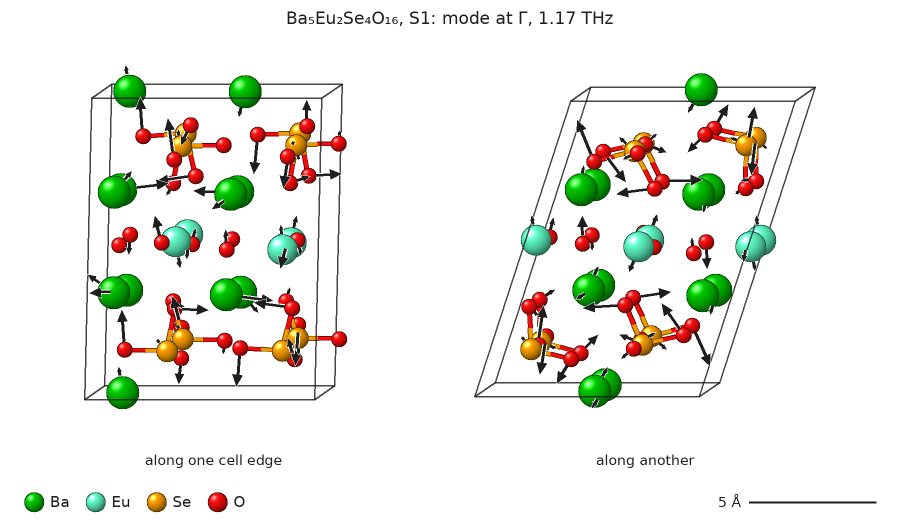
The lowest optical mode at Γ, in S1: 1.17 THz (39 cm⁻¹). By kinetic energy it is 54% Ba and 32% O. The arrows give the atoms' displacements, much enlarged and seen along two edges of the cell. Those under 15% of the largest are left out.

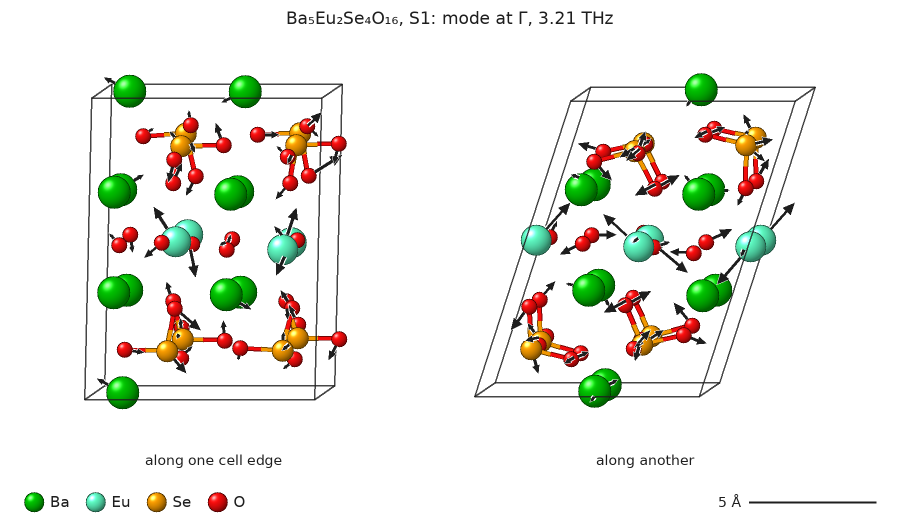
The mode at Γ in which Eu carries most of the motion, in S1: 3.21 THz (107 cm⁻¹). By kinetic energy it is 63% Eu, 14% O, 13% Se and 10% Ba. The arrows give the atoms' displacements, much enlarged and seen along two edges of the cell. Those under 15% of the largest are left out.

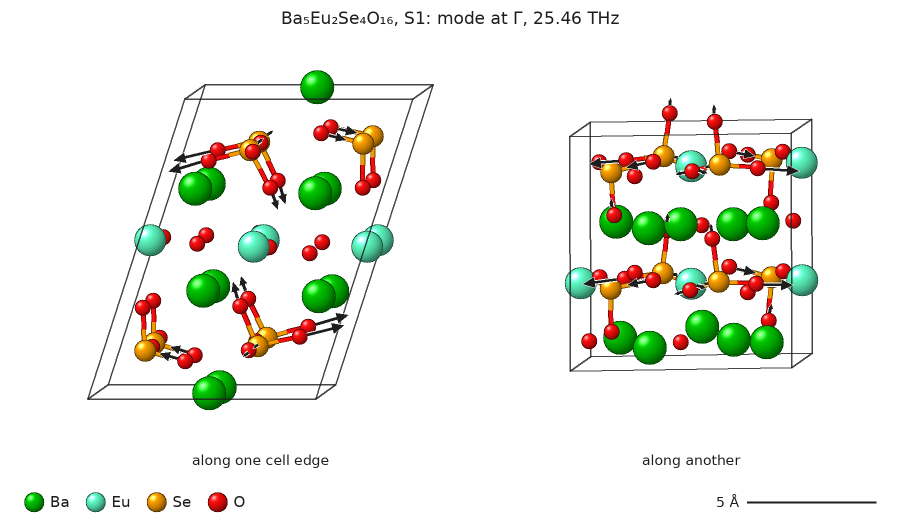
The highest mode at Γ, in S1: 25.46 THz (849 cm⁻¹). By kinetic energy it is 87% O and 13% Se. The arrows give the atoms' displacements, much enlarged and seen along two edges of the cell. Those under 15% of the largest are left out.

## S2, at +1.4 meV/atom

Harmonic phonons, in a supercell of 54 atoms: the mean frequency is 8.75 THz and the highest 25.42 THz.
This small supercell only interpolates most wave vectors, so imaginary modes in it are weak evidence of instability. They came out at q = (0.5, 0.5, 0), 1.62i THz (its cell is too large to follow); q = (0.5, 0.5, 0.5), 1.45i THz (its cell is too large to follow); q = (0.5, 0, 0), 1.14i THz (its cell is too large to follow); q = (0.5, 0, 0.5), 1.08i THz (its cell is too large to follow).
On the mesh, 1.5% of the modes came out below 0.3i THz. Imaginary modes count as real in what follows.
The zero-point energy is 54.4 meV/atom. The vibrational free energy is 7.9 meV/atom at 300 K and -258.1 at 900 K, with entropies of 3.41 and 6.42 k per atom.

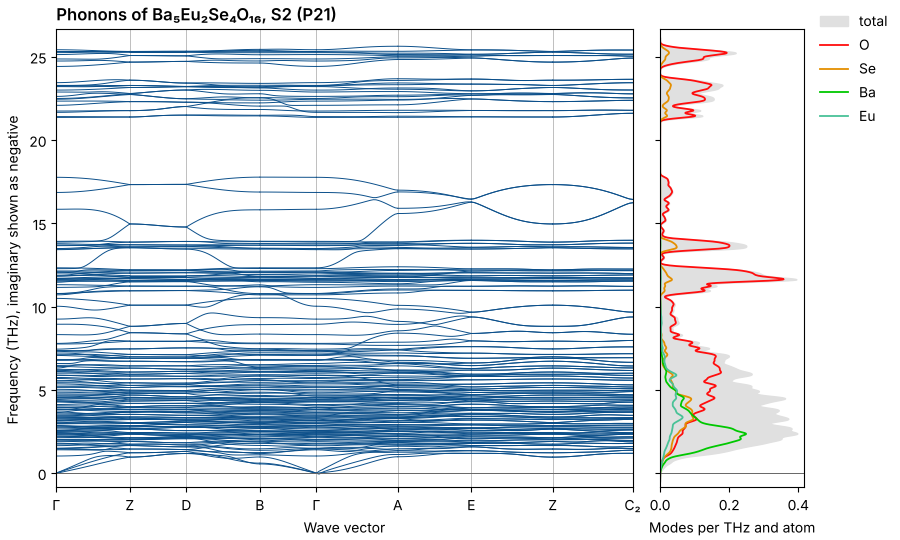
The phonon dispersion of S2, at +1.4 meV/atom, and its density of states by element, from finite displacements in a supercell of 432 atoms in the learned potential, with no splitting of longitudinal and transverse optical modes at Γ. No branch is imaginary by more than 0.1i THz. The search's smaller supercell had given 1.62i THz at q = (0.5, 0.5, 0), which this one doesn't bear out. The top tenth of the frequency range, which ends near 25.7 THz, is 86% O by kinetic energy, and the lowest 15% of the modes are 62% Ba and 17% O.

## S3, at +2.7 meV/atom

Harmonic phonons, in a supercell of 54 atoms: the mean frequency is 8.76 THz and the highest 25.43 THz.
This small supercell only interpolates most wave vectors, so imaginary modes in it are weak evidence of instability. They came out at q = (0.5, 0.5, 0.5), 1.87i THz (its cell is too large to follow); q = (0.5, 0.5, 0), 1.82i THz (its cell is too large to follow); q = (0.5, 0, 0.5), 1.49i THz (its cell is too large to follow); q = (0.5, 0, 0), 1.44i THz (its cell is too large to follow).
On the mesh, 2.0% of the modes came out below 0.3i THz. Imaginary modes count as real in what follows.
The zero-point energy is 54.6 meV/atom. The vibrational free energy is 8.3 meV/atom at 300 K and -257.0 at 900 K, with entropies of 3.40 and 6.40 k per atom.

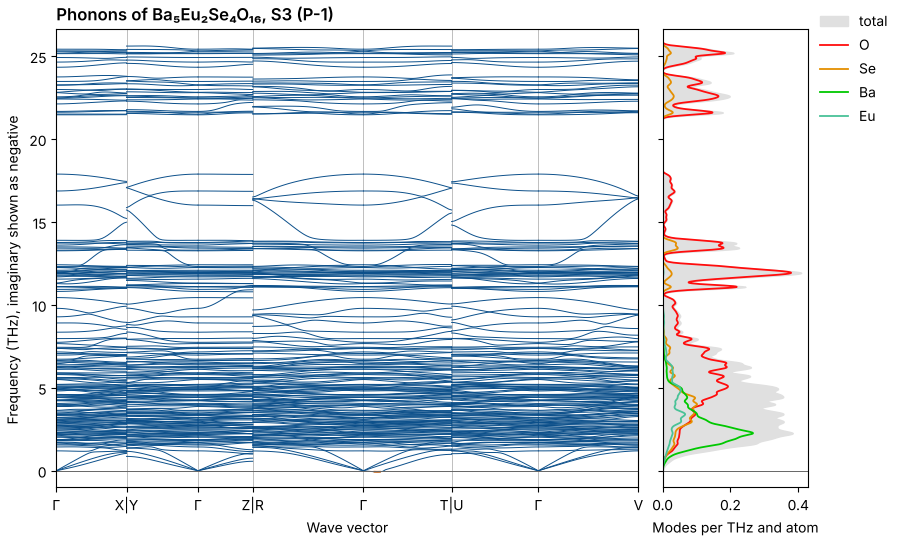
The phonon dispersion of S3, at +2.7 meV/atom, and its density of states by element, from finite displacements in a supercell of 432 atoms in the learned potential, with no splitting of longitudinal and transverse optical modes at Γ. No branch is imaginary by more than 0.1i THz. The search's smaller supercell had given 1.87i THz at q = (0.5, 0.5, 0.5), which this one doesn't bear out. The top tenth of the frequency range, which ends near 25.6 THz, is 86% O by kinetic energy, and the lowest 15% of the modes are 64% Ba and 16% O.
